# Thermoelectric transport: MnAg2B12O21, polymorph S3

The bands are VASP's, in r²SCAN, with a Hubbard U where the polymorph has one.

The nominal charges in MnAg2B12O21 are Mn +2, Ag +2, B +3 and O -2.

## Thermoelectric transport in MnAg2B12O21 (S3)

The values are those of state S3, which stands for the polymorph. The bands, and any rates of scattering, are those of the calculation of the carriers.

### From the bands alone

The Seebeck coefficient S is the mean entropy that a carrier takes with it, over its charge. It depends on how the time between collisions changes with energy, and not on its size, so with few carriers, all of one kind, the bands nearly settle it. Rigid bands are filled to each doping. Two simple models show how much it hangs on the scattering: one time for all carriers, and a rate in proportion to the density of states, as sound waves give. σ/τ is the conductivity for each second of that one time. A mean S is tr(σS)/tr σ, in which each direction counts by its conductivity, so off-diagonal terms can put it outside the three entries shown. The second model's rate can turn the sign of S, which is that model's doing and no prediction. Where heat excites about as many carriers as the doping gives, electrons and holes cancel in S, which then hangs on the gap and on the ratio of their times.

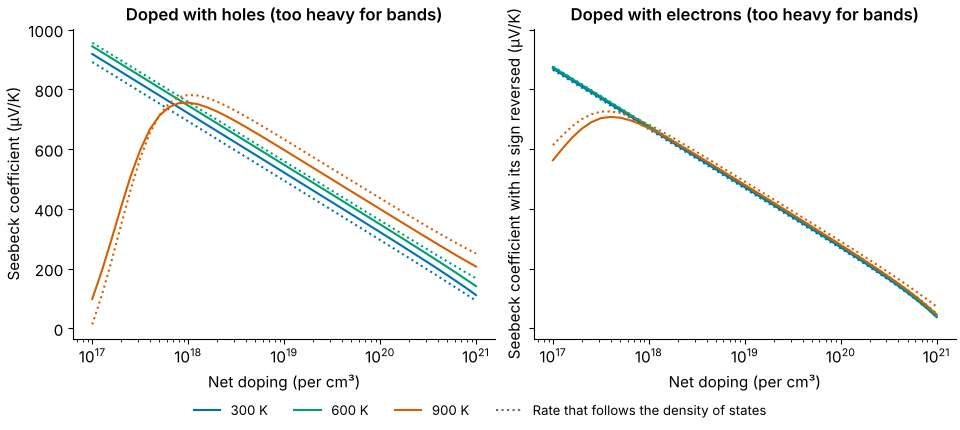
The Seebeck coefficient of MnAg2B12O21 (S3) from its bands alone, for grains side by side. Solid lines give every carrier the same time between collisions, and dotted ones a rate of scattering in proportion to the density of states. Where the carriers are too heavy for bands, the values are only formal.

With holes, which are too heavy for band transport, so that these are formal values, BoltzTraP2's sums give the following, with S in μV/K:

| T (K) | Net doping per cm³ | Fermi level into the band (eV) | S xx | S yy | S zz | Mean S | Mean S in the second model | σ/τ (S/(m s)) |
| --- | --- | --- | --- | --- | --- | --- | --- | --- |
| 300 | 10¹⁷ | −0.248 | +917 | +925 | +909 | +919 | +892 | 3.28×10¹³ |
| 300 | 3×10¹⁷ | −0.220 | +822 | +831 | +814 | +824 | +797 | 9.84×10¹³ |
| 300 | 10¹⁸ | −0.189 | +719 | +727 | +710 | +720 | +693 | 3.28×10¹⁴ |
| 300 | 3×10¹⁸ | −0.160 | +624 | +632 | +616 | +626 | +599 | 9.83×10¹⁴ |
| 300 | 10¹⁹ | −0.129 | +520 | +528 | +512 | +522 | +495 | 3.27×10¹⁵ |
| 300 | 3×10¹⁹ | −0.101 | +425 | +433 | +417 | +427 | +400 | 9.76×10¹⁵ |
| 300 | 10²⁰ | −0.069 | +321 | +329 | +313 | +322 | +296 | 3.19×10¹⁶ |
| 300 | 3×10²⁰ | −0.039 | +224 | +231 | +216 | +225 | +200 | 9.03×10¹⁶ |
| 300 | 10²¹ | −0.004 | +110 | +117 | +104 | +112 | +93 | 2.45×10¹⁷ |
| 600 | 10¹⁷ | −0.529 | +944 | +946 | +954 | +944 | +956 | 1.59×10¹³ |
| 600 | 3×10¹⁷ | −0.472 | +849 | +852 | +859 | +850 | +862 | 4.76×10¹³ |
| 600 | 10¹⁸ | −0.410 | +746 | +748 | +755 | +746 | +758 | 1.59×10¹⁴ |
| 600 | 3×10¹⁸ | −0.353 | +651 | +653 | +661 | +651 | +664 | 4.76×10¹⁴ |
| 600 | 10¹⁹ | −0.290 | +547 | +550 | +557 | +548 | +560 | 1.58×10¹⁵ |
| 600 | 3×10¹⁹ | −0.233 | +452 | +455 | +462 | +453 | +465 | 4.73×10¹⁵ |
| 600 | 10²⁰ | −0.170 | +348 | +350 | +358 | +348 | +362 | 1.55×10¹⁶ |
| 600 | 3×10²⁰ | −0.112 | +251 | +253 | +263 | +252 | +268 | 4.47×10¹⁶ |
| 600 | 10²¹ | −0.041 | +141 | +143 | +158 | +141 | +168 | 1.27×10¹⁷ |
| 900 | 10¹⁷ | −0.775 | +520 | −187 | +723 | +99 | +13 | 3.47×10¹³ |
| 900 | 3×10¹⁷ | −0.720 | +770 | +398 | +855 | +580 | +548 | 4.63×10¹³ |
| 900 | 10¹⁸ | −0.633 | +791 | +725 | +822 | +756 | +781 | 1.21×10¹⁴ |
| 900 | 3×10¹⁸ | −0.548 | +711 | +691 | +736 | +697 | +731 | 3.52×10¹⁴ |
| 900 | 10¹⁹ | −0.455 | +609 | +595 | +633 | +597 | +633 | 1.17×10¹⁵ |
| 900 | 3×10¹⁹ | −0.369 | +515 | +501 | +539 | +503 | +539 | 3.49×10¹⁵ |
| 900 | 10²⁰ | −0.275 | +412 | +397 | +436 | +400 | +436 | 1.15×10¹⁶ |
| 900 | 3×10²⁰ | −0.187 | +318 | +303 | +343 | +306 | +344 | 3.36×10¹⁶ |
| 900 | 10²¹ | −0.083 | +221 | +203 | +250 | +207 | +251 | 1.01×10¹⁷ |

With four different tenths of the k-points left out of the fit, the mean S at 300 K and 10¹⁹ holes per cm³ is +521.7, +521.7, +521.6 and +521.7.

With electrons, which are too heavy for band transport, so that these are formal values, BoltzTraP2's sums give the following, with S in μV/K:

| T (K) | Net doping per cm³ | Fermi level into the band (eV) | S xx | S yy | S zz | Mean S | Mean S in the second model | σ/τ (S/(m s)) |
| --- | --- | --- | --- | --- | --- | --- | --- | --- |
| 300 | 10¹⁷ | −0.238 | −877 | −868 | −869 | −870 | −865 | 7.68×10¹³ |
| 300 | 3×10¹⁷ | −0.210 | −782 | −773 | −774 | −775 | −771 | 2.30×10¹⁴ |
| 300 | 10¹⁸ | −0.179 | −678 | −670 | −671 | −671 | −667 | 7.68×10¹⁴ |
| 300 | 3×10¹⁸ | −0.150 | −584 | −575 | −576 | −577 | −572 | 2.30×10¹⁵ |
| 300 | 10¹⁹ | −0.119 | −480 | −471 | −472 | −473 | −468 | 7.65×10¹⁵ |
| 300 | 3×10¹⁹ | −0.090 | −385 | −376 | −377 | −377 | −373 | 2.28×10¹⁶ |
| 300 | 10²⁰ | −0.058 | −279 | −270 | −271 | −271 | −268 | 7.37×10¹⁶ |
| 300 | 3×10²⁰ | −0.027 | −178 | −169 | −171 | −170 | −167 | 2.02×10¹⁷ |
| 300 | 10²¹ | +0.015 | −47 | −39 | −41 | −38 | −39 | 4.61×10¹⁷ |
| 600 | 10¹⁷ | −0.500 | −879 | −875 | −876 | −875 | −877 | 3.89×10¹³ |
| 600 | 3×10¹⁷ | −0.443 | −785 | −780 | −781 | −780 | −782 | 1.17×10¹⁴ |
| 600 | 10¹⁸ | −0.381 | −681 | −676 | −677 | −676 | −679 | 3.89×10¹⁴ |
| 600 | 3×10¹⁸ | −0.324 | −586 | −582 | −583 | −582 | −584 | 1.16×10¹⁵ |
| 600 | 10¹⁹ | −0.261 | −482 | −478 | −479 | −478 | −480 | 3.87×10¹⁵ |
| 600 | 3×10¹⁹ | −0.204 | −387 | −382 | −383 | −382 | −385 | 1.15×10¹⁶ |
| 600 | 10²⁰ | −0.140 | −281 | −276 | −277 | −276 | −279 | 3.73×10¹⁶ |
| 600 | 3×10²⁰ | −0.079 | −180 | −175 | −176 | −175 | −178 | 1.03×10¹⁷ |
| 600 | 10²¹ | +0.002 | −47 | −42 | −44 | −42 | −49 | 2.38×10¹⁷ |
| 900 | 10¹⁷ | −0.726 | −186 | −713 | +109 | −563 | −614 | 4.88×10¹³ |
| 900 | 3×10¹⁷ | −0.670 | −547 | −754 | −394 | −701 | −724 | 8.88×10¹³ |
| 900 | 10¹⁸ | −0.583 | −653 | −677 | −629 | −670 | −683 | 2.62×10¹⁴ |
| 900 | 3×10¹⁸ | −0.499 | −585 | −584 | −580 | −584 | −595 | 7.77×10¹⁴ |
| 900 | 10¹⁹ | −0.405 | −484 | −480 | −481 | −481 | −492 | 2.58×10¹⁵ |
| 900 | 3×10¹⁹ | −0.319 | −389 | −385 | −386 | −385 | −397 | 7.68×10¹⁵ |
| 900 | 10²⁰ | −0.224 | −283 | −279 | −280 | −280 | −291 | 2.49×10¹⁶ |
| 900 | 3×10²⁰ | −0.132 | −182 | −178 | −179 | −178 | −192 | 6.87×10¹⁶ |
| 900 | 10²¹ | −0.011 | −52 | −46 | −48 | −47 | −73 | 1.60×10¹⁷ |

With four different tenths of the k-points left out of the fit, the mean S at 300 K and 10¹⁹ electrons per cm³ is −472.8, −472.8, −472.8 and −472.8.

### Limits

The error bar on a Seebeck coefficient from the bands alone is its largest change when a tenth of the k-points is left out of the fit. That covers the sampling alone, and not the functional or the model. Spin–orbit coupling is left out of S3, though heavy elements make up much of a band edge in the run that relaxed the cell, so that side's mass is uncertain. U − J is 1.6 eV on Mn d, as fixed by matching HSE06's moment in this compound. The moments were started parallel, which needn't be the lowest order, and the cell ended with 3.0 μB. That state is kept at every temperature. That parts the two spins' edges by 29 meV for holes and 813 meV for electrons. Once heat disorders the moments both spins would count alike, which can double a band's effective density of states and add up to (k/e) ln 2 to the size of its Seebeck coefficient. Any open shell's filling is the one in which the run settled, and wasn't compared with others. No power factor is given. Moments that heat has disordered would scatter the carriers and change their bands, which this calculation leaves out. The holes are so heavy that they may hop, and the Seebeck coefficient of a band then doesn't apply. The electrons are so heavy that they may hop, and the Seebeck coefficient of a band then doesn't apply. The bands are taken as rigid, and as they are at 0 K. Whether the crystal can be doped so far, or survives these temperatures, isn't decided here.
